# Photoelasticity: K16CaPb11Br32O4, polymorph F1

The nominal charges in K16CaPb11Br32O4 are K +1, Ca +2, Pb +2, Br -1 and O -2.

## Ordering F1-1 (P1)

It stands for 77% of the polymorph at 300 K. Its modes are its own, so what follows isn't averaged with other orderings.

The modes are from r²SCAN+rVV10, and the response to a field from r²SCAN, in our DFT code.

A strain changes the refractive indices. The photoelastic tensor p is the slope of the inverse of ε∞ against the strain.

The relaxed cell was strained in each of the six ways, in both senses, with the atoms held at their fractional places. The stress in GPa, positive in tension, and the forces in eV/Å are from r²SCAN+rVV10 on a mesh of 3×3×2 k-points. ε∞ is from r²SCAN on a mesh of 2×2×2. Shears are engineering strains, and tensors are listed as xx, yy, zz, yz, xz and xy. Our DFT code returned:

```
strain xx +1%
stress 0.4691 0.1974 0.1991 -0.0030 -0.0131 -0.0096
ε∞ 3.402865 3.428024 3.491209 0.053333 -0.027906 -0.018099
O1 -0.00526 0.02201 -0.00767
O2 0.03425 0.02795 -0.00139
O3 0.05044 0.03197 0.03355
O4 0.02045 0.02844 -0.00797
K1 -0.00210 0.00628 -0.00740
K2 0.01058 0.00002 0.00504
K3 -0.00588 -0.01023 0.01462
K4 0.02064 -0.01219 0.00282
K5 -0.01380 0.00648 0.00477
K6 -0.00742 -0.00575 0.01012
K7 -0.00908 0.01255 -0.01421
K8 0.00570 -0.01352 0.00024
K9 -0.00138 0.00753 -0.00871
K10 0.00975 0.00332 0.00922
K11 0.00881 -0.00157 0.00630
K12 -0.00768 -0.00980 0.01624
K13 0.01631 -0.01196 -0.00317
K14 -0.00961 0.00447 0.00247
K15 -0.01043 -0.00840 0.00989
K16 0.00735 -0.00908 0.00352
Ca1 -0.02530 -0.03860 -0.00209
Br1 0.00605 -0.01699 -0.00522
Br2 -0.00319 0.02783 -0.01091
Br3 0.01034 0.00025 0.01595
Br4 0.02145 0.00111 0.00364
Br5 -0.02687 0.00766 0.01607
Br6 0.05649 0.01283 -0.00870
Br7 0.05366 -0.00163 -0.00202
Br8 0.03065 -0.00711 0.02369
Br9 0.02377 -0.00824 -0.00895
Br10 -0.00088 0.00509 -0.00781
Br11 -0.06010 -0.00772 -0.00839
Br12 0.01187 0.00804 0.03307
Br13 -0.01035 -0.00677 0.00898
Br14 -0.00666 -0.00860 0.01149
Br15 0.04918 0.00222 -0.01056
Br16 -0.04185 0.00994 -0.02345
Br17 0.00622 -0.01381 -0.00706
Br18 -0.00761 0.02946 -0.01118
Br19 -0.01183 0.00321 -0.00038
Br20 -0.03662 -0.01481 0.00376
Br21 -0.01599 0.00641 0.00932
Br22 0.02512 -0.00545 0.00514
Br23 0.01959 -0.00515 0.00459
Br24 0.02474 -0.00853 0.02003
Br25 0.03277 -0.00315 -0.00614
Br26 -0.02216 -0.00201 -0.00171
Br27 -0.05293 -0.01165 -0.00719
Br28 -0.01547 -0.00369 0.05077
Br29 -0.02920 0.00897 0.01829
Br30 0.01811 -0.00214 0.00533
Br31 0.04295 0.00542 -0.00915
Br32 -0.04311 0.00083 -0.02166
Pb1 0.01312 0.03714 -0.03013
Pb2 -0.13452 0.03762 0.04805
Pb3 -0.06499 -0.07813 0.01158
Pb4 0.04363 -0.05060 -0.05300
Pb5 0.02954 -0.01434 -0.05271
Pb6 0.06452 -0.00936 0.06621
Pb7 0.01096 0.04269 -0.02798
Pb8 -0.14837 0.03402 0.05414
Pb9 0.06105 -0.03684 -0.06288
Pb10 0.01701 -0.01434 -0.06130
Pb11 -0.02644 0.02037 -0.03778

strain xx -1%
stress -0.4994 -0.2080 -0.2094 0.0029 0.0117 0.0099
ε∞ 3.432965 3.464903 3.527153 0.054955 -0.027516 -0.018903
O1 0.00570 -0.02474 0.00608
O2 -0.03398 -0.02372 0.00568
O3 -0.05085 -0.03467 -0.03258
O4 -0.01956 -0.02582 0.00940
K1 0.00167 -0.00832 0.00578
K2 -0.00925 -0.00047 -0.00690
K3 0.00684 0.00962 -0.01438
K4 -0.02238 0.01476 0.00072
K5 0.01330 -0.00815 -0.00661
K6 0.00824 0.00522 -0.01324
K7 0.01103 -0.01148 0.01416
K8 -0.00724 0.01748 -0.00086
K9 0.00347 -0.01071 0.00858
K10 -0.00900 -0.00469 -0.00783
K11 -0.00817 0.00303 -0.00765
K12 0.01114 0.00450 -0.01859
K13 -0.02104 0.01585 0.00658
K14 0.00969 -0.00799 -0.00311
K15 0.01172 0.00673 -0.00910
K16 -0.00678 0.01263 -0.00296
Ca1 0.02409 0.04002 0.00444
Br1 -0.00673 0.01793 0.00538
Br2 0.00176 -0.02794 0.01023
Br3 -0.00878 -0.00116 -0.01768
Br4 -0.02183 0.00215 -0.00397
Br5 0.02600 -0.00673 -0.01483
Br6 -0.05926 -0.01523 0.00846
Br7 -0.05831 0.00132 0.00358
Br8 -0.03188 0.00878 -0.02437
Br9 -0.02775 0.01098 0.00766
Br10 0.00121 -0.00524 0.00418
Br11 0.06552 0.00980 0.00766
Br12 -0.01017 -0.00925 -0.03517
Br13 0.00894 0.00877 -0.00998
Br14 0.00442 0.01029 -0.01049
Br15 -0.05383 -0.00181 0.00915
Br16 0.04491 -0.01356 0.02472
Br17 -0.00514 0.01343 0.00626
Br18 0.00939 -0.02892 0.01303
Br19 0.01306 -0.00457 0.00208
Br20 0.03771 0.01712 -0.00227
Br21 0.01759 -0.00285 -0.00947
Br22 -0.02692 0.00314 -0.00448
Br23 -0.02112 0.00802 -0.00688
Br24 -0.02549 0.01169 -0.01839
Br25 -0.03656 0.00512 0.00672
Br26 0.02418 0.00003 -0.00135
Br27 0.05765 0.01407 0.00709
Br28 0.01920 0.00504 -0.05561
Br29 0.03069 -0.00943 -0.01743
Br30 -0.02006 0.00404 -0.00610
Br31 -0.04857 -0.00283 0.01011
Br32 0.04734 -0.00468 0.02290
Pb1 -0.01496 -0.04232 0.02922
Pb2 0.13339 -0.03886 -0.04950
Pb3 0.06368 0.07643 -0.00943
Pb4 -0.04568 0.04587 0.06073
Pb5 -0.02840 0.01130 0.05103
Pb6 -0.06627 0.01000 -0.06520
Pb7 -0.00771 -0.04242 0.03079
Pb8 0.15205 -0.03509 -0.05821
Pb9 -0.06069 0.03666 0.06428
Pb10 -0.01842 0.01337 0.05930
Pb11 0.02716 -0.02153 0.03859

strain yy +1%
stress 0.1966 0.4843 0.1929 0.0031 -0.0131 0.0005
ε∞ 3.398835 3.430133 3.492170 0.052879 -0.027901 -0.019958
O1 0.01877 0.01222 0.00745
O2 -0.02426 0.04379 0.03107
O3 0.06556 0.03277 0.03760
O4 -0.03850 0.03139 0.03085
K1 0.00092 0.01191 0.00239
K2 -0.00011 -0.00302 -0.01190
K3 0.01213 0.00738 0.00285
K4 0.00228 -0.00766 -0.00344
K5 -0.00027 0.01308 0.00289
K6 0.00474 0.00806 -0.00306
K7 -0.00526 0.00626 -0.00207
K8 -0.00121 -0.00405 -0.00904
K9 0.00472 0.01454 -0.00065
K10 0.00950 0.00384 0.01648
K11 0.00101 0.00202 -0.00517
K12 0.01267 0.01080 0.00773
K13 0.00179 -0.01068 -0.00984
K14 -0.00363 0.01429 0.00736
K15 0.00491 0.00783 -0.00130
K16 -0.00060 -0.01200 -0.00938
Ca1 -0.01915 -0.05601 -0.00634
Br1 -0.00020 -0.00015 -0.00330
Br2 0.01251 0.03789 -0.00214
Br3 -0.00923 -0.01444 0.01483
Br4 -0.00892 0.01975 0.01929
Br5 -0.00518 0.01639 0.00968
Br6 0.01102 -0.01005 0.00092
Br7 0.01589 0.00583 0.00264
Br8 -0.00936 -0.00517 0.01881
Br9 0.01264 -0.03236 -0.01383
Br10 0.00157 -0.00758 -0.00901
Br11 -0.00732 -0.01278 0.00046
Br12 -0.00473 0.06679 0.01322
Br13 -0.02701 -0.04109 -0.00161
Br14 -0.02726 -0.04597 -0.00015
Br15 -0.00459 -0.01719 -0.00299
Br16 -0.00494 0.00105 -0.00007
Br17 -0.00028 -0.00672 -0.00175
Br18 0.01820 0.04028 -0.00071
Br19 -0.01579 -0.01688 0.00460
Br20 -0.02766 -0.01569 0.01276
Br21 -0.01985 0.06120 0.01589
Br22 0.02041 -0.05454 -0.00150
Br23 0.00511 0.00179 0.00874
Br24 -0.01141 -0.00276 0.02124
Br25 0.01447 -0.01036 -0.00655
Br26 -0.00566 -0.01490 -0.00077
Br27 -0.00408 -0.01046 0.00127
Br28 -0.00307 0.01150 0.00734
Br29 -0.00767 0.01788 0.01188
Br30 -0.01434 0.01670 0.01840
Br31 -0.00586 -0.01873 -0.00372
Br32 -0.00900 0.00537 -0.00345
Pb1 0.00743 0.10428 -0.09247
Pb2 -0.05962 0.06484 0.02757
Pb3 -0.06105 -0.16654 0.00330
Pb4 0.08494 -0.12253 -0.02000
Pb5 0.02536 -0.01221 -0.03315
Pb6 0.04795 -0.03018 0.03950
Pb7 0.01119 0.09675 -0.08786
Pb8 -0.08005 0.10240 0.03905
Pb9 0.09835 -0.11533 -0.04320
Pb10 0.02182 -0.00876 -0.03757
Pb11 -0.02072 -0.00408 -0.01009

strain yy -1%
stress -0.2089 -0.5227 -0.2005 -0.0064 0.0131 -0.0020
ε∞ 3.436862 3.462742 3.526091 0.055412 -0.027525 -0.016946
O1 -0.02635 -0.01383 -0.01076
O2 0.03257 -0.04469 -0.03334
O3 -0.07794 -0.03739 -0.03503
O4 0.04648 -0.03148 -0.03524
K1 -0.00264 -0.01524 -0.00529
K2 0.00178 0.00362 0.01276
K3 -0.01263 -0.01091 -0.00275
K4 -0.00212 0.01034 0.00761
K5 -0.00125 -0.01555 -0.00418
K6 -0.00609 -0.01143 0.00041
K7 0.00701 -0.00458 0.00159
K8 -0.00004 0.00680 0.00956
K9 -0.00395 -0.01921 -0.00108
K10 -0.00884 -0.00423 -0.01588
K11 -0.00068 -0.00023 0.00648
K12 -0.01059 -0.01924 -0.01020
K13 -0.00502 0.01445 0.01362
K14 0.00260 -0.01901 -0.00787
K15 -0.00587 -0.01256 0.00262
K16 0.00166 0.01506 0.01147
Ca1 0.01865 0.06189 0.00885
Br1 0.00079 -0.00031 0.00398
Br2 -0.01632 -0.04187 -0.00008
Br3 0.01224 0.01569 -0.01642
Br4 0.01073 -0.01738 -0.01940
Br5 0.00373 -0.01527 -0.00844
Br6 -0.01100 0.01076 -0.00149
Br7 -0.01415 -0.00642 -0.00247
Br8 0.01049 0.00647 -0.01899
Br9 -0.01428 0.03864 0.01430
Br10 -0.00145 0.00870 0.00612
Br11 0.00531 0.01346 -0.00169
Br12 0.00886 -0.07616 -0.01427
Br13 0.02840 0.04548 0.00106
Br14 0.02854 0.05107 0.00138
Br15 0.00672 0.01916 0.00236
Br16 0.00530 -0.00254 -0.00040
Br17 0.00244 0.00529 0.00120
Br18 -0.01991 -0.04337 0.00113
Br19 0.01800 0.01767 -0.00321
Br20 0.02911 0.01595 -0.01264
Br21 0.02170 -0.06743 -0.01803
Br22 -0.02326 0.05932 0.00398
Br23 -0.00387 -0.00032 -0.01162
Br24 0.01283 0.00556 -0.01928
Br25 -0.01503 0.01305 0.00761
Br26 0.00530 0.01342 -0.00063
Br27 0.00267 0.01103 -0.00220
Br28 0.00450 -0.01279 -0.00878
Br29 0.00850 -0.01790 -0.01098
Br30 0.01511 -0.01537 -0.01900
Br31 0.00682 0.02314 0.00532
Br32 0.01146 -0.00846 0.00367
Pb1 -0.00774 -0.11058 0.09462
Pb2 0.05897 -0.07032 -0.02710
Pb3 0.06420 0.17658 -0.00124
Pb4 -0.09653 0.12581 0.02498
Pb5 -0.02351 0.01122 0.03071
Pb6 -0.04975 0.03540 -0.03667
Pb7 -0.00733 -0.09682 0.09415
Pb8 0.08445 -0.11190 -0.04032
Pb9 -0.10748 0.12541 0.04109
Pb10 -0.02308 0.00898 0.03432
Pb11 0.02078 0.00537 0.01002

strain zz +1%
stress 0.1980 0.1927 0.4760 0.0035 -0.0280 -0.0153
ε∞ 3.399638 3.430398 3.488215 0.052076 -0.026996 -0.017057
O1 -0.04022 -0.01497 -0.02249
O2 0.05822 -0.01477 0.01327
O3 -0.01734 -0.01019 0.04701
O4 0.06164 -0.01796 -0.00283
K1 -0.00122 -0.00647 0.00038
K2 -0.00168 0.00447 0.00230
K3 -0.01266 -0.00103 0.00511
K4 0.00157 0.00868 -0.00649
K5 0.00266 -0.00020 -0.00167
K6 -0.00723 0.00049 -0.00478
K7 0.00113 0.00813 0.00003
K8 -0.00184 0.00795 0.00213
K9 -0.00160 -0.00275 -0.00422
K10 0.00243 -0.00970 -0.00092
K11 -0.00210 0.00625 0.00207
K12 -0.01167 0.00163 0.01060
K13 0.00376 0.00478 -0.00364
K14 0.00906 -0.00137 -0.00185
K15 -0.00201 -0.00118 -0.00172
K16 -0.00161 0.00328 0.00201
Ca1 -0.02590 -0.00783 0.01102
Br1 0.00832 -0.01069 -0.05836
Br2 -0.00011 0.00196 0.00244
Br3 0.03240 -0.01310 0.05843
Br4 0.00540 0.01314 0.01437
Br5 -0.02244 0.01428 0.04373
Br6 0.02356 0.00835 0.00412
Br7 0.01813 0.00105 -0.00631
Br8 0.04040 -0.01272 0.03387
Br9 0.00306 0.00409 -0.01303
Br10 -0.00668 -0.00623 0.02761
Br11 -0.00190 -0.00675 0.01564
Br12 0.02126 0.02127 0.02858
Br13 -0.00605 0.00336 -0.00201
Br14 -0.00613 0.00529 -0.00126
Br15 0.00813 0.01082 0.01010
Br16 -0.00253 -0.01043 -0.01048
Br17 0.00397 -0.01561 -0.05614
Br18 0.00308 0.00071 0.00688
Br19 0.00418 -0.00632 -0.00164
Br20 -0.00881 -0.00627 0.00212
Br21 -0.00327 0.00987 -0.00200
Br22 0.01407 0.00093 0.01162
Br23 0.00157 0.00008 -0.00402
Br24 0.04282 -0.01143 0.03373
Br25 0.00214 0.00939 -0.01152
Br26 -0.01834 -0.01554 0.03713
Br27 -0.00496 -0.00332 0.00765
Br28 0.01356 0.00452 0.04619
Br29 -0.02900 0.01587 0.05044
Br30 -0.00197 0.02054 0.02388
Br31 0.01245 0.00647 0.00088
Br32 -0.00550 -0.01383 -0.00888
Pb1 0.00884 0.08056 -0.11496
Pb2 -0.12854 0.01367 0.08573
Pb3 -0.03318 -0.03104 0.00856
Pb4 0.03057 -0.03056 -0.07794
Pb5 -0.00321 -0.01420 -0.07322
Pb6 0.05683 -0.02223 0.09664
Pb7 0.00676 0.06791 -0.11630
Pb8 -0.11112 -0.00484 0.07060
Pb9 0.04039 -0.02279 -0.07108
Pb10 -0.00143 -0.01733 -0.08602
Pb11 -0.02015 0.00385 -0.05110

strain zz -1%
stress -0.2106 -0.2007 -0.5134 -0.0077 0.0310 0.0172
ε∞ 3.436049 3.462381 3.530343 0.056279 -0.028455 -0.019989
O1 0.04835 0.01229 0.01994
O2 -0.06032 0.02392 -0.01170
O3 0.02171 0.00877 -0.04763
O4 -0.06565 0.02569 0.00386
K1 -0.00032 0.00557 -0.00277
K2 0.00384 -0.00586 -0.00328
K3 0.01436 -0.00057 -0.00406
K4 -0.00025 -0.00822 0.01189
K5 -0.00408 -0.00184 0.00026
K6 0.00745 -0.00141 0.00322
K7 -0.00024 -0.00787 -0.00116
K8 0.00104 -0.00663 -0.00374
K9 0.00317 0.00067 0.00296
K10 -0.00152 0.01087 0.00423
K11 0.00290 -0.00631 -0.00198
K12 0.01583 -0.00854 -0.01206
K13 -0.00601 -0.00247 0.00816
K14 -0.01081 -0.00252 0.00142
K15 0.00241 -0.00090 0.00380
K16 0.00325 -0.00189 -0.00272
Ca1 0.02563 0.00866 -0.00896
Br1 -0.01008 0.01153 0.06574
Br2 -0.00173 -0.00048 -0.00517
Br3 -0.03527 0.01448 -0.06492
Br4 -0.00483 -0.01147 -0.01401
Br5 0.02316 -0.01410 -0.04447
Br6 -0.02507 -0.01034 -0.00592
Br7 -0.01669 -0.00045 0.00804
Br8 -0.04464 0.01502 -0.03459
Br9 -0.00405 -0.00303 0.01116
Br10 0.00821 0.00522 -0.03720
Br11 -0.00039 0.00773 -0.01916
Br12 -0.02189 -0.02428 -0.03023
Br13 0.00452 -0.00288 0.00226
Br14 0.00436 -0.00508 0.00321
Br15 -0.00692 -0.01146 -0.01247
Br16 0.00218 0.00922 0.00983
Br17 -0.00347 0.01597 0.06168
Br18 -0.00232 0.00175 -0.00780
Br19 -0.00457 0.00628 0.00341
Br20 0.00875 0.00764 -0.00108
Br21 0.00411 -0.00640 0.00232
Br22 -0.01568 -0.00327 -0.01138
Br23 -0.00040 0.00306 0.00351
Br24 -0.04744 0.01518 -0.03263
Br25 -0.00202 -0.00996 0.01160
Br26 0.01925 0.01245 -0.04507
Br27 0.00373 0.00403 -0.00952
Br28 -0.01409 -0.00537 -0.04937
Br29 0.03248 -0.01711 -0.05208
Br30 0.00149 -0.02080 -0.02372
Br31 -0.01288 -0.00428 0.00045
Br32 0.00692 0.01165 0.00804
Pb1 -0.00994 -0.08502 0.12018
Pb2 0.13215 -0.01074 -0.08936
Pb3 0.03229 0.02920 -0.00610
Pb4 -0.03780 0.02407 0.08906
Pb5 0.00714 0.01159 0.07168
Pb6 -0.05991 0.02603 -0.09667
Pb7 -0.00352 -0.06618 0.12535
Pb8 0.11646 0.00733 -0.07447
Pb9 -0.04503 0.02160 0.07275
Pb10 0.00187 0.01663 0.08450
Pb11 0.02083 -0.00642 0.05295

strain yz +2%
stress -0.0095 0.0017 0.0020 0.3133 -0.0256 -0.0064
ε∞ 3.418106 3.448316 3.507921 0.054979 -0.023653 -0.017499
O1 -0.00080 0.00686 -0.03107
O2 -0.02651 0.07907 -0.08206
O3 0.00310 0.02280 -0.01497
O4 -0.01007 0.07829 -0.08151
K1 -0.00779 0.00004 -0.01093
K2 0.00750 -0.02053 0.00621
K3 -0.01158 0.00060 0.00454
K4 0.00231 -0.00584 0.01984
K5 0.01039 0.00450 -0.00178
K6 -0.00483 0.00136 -0.00364
K7 -0.01035 -0.00284 0.01038
K8 0.00022 -0.01841 0.01662
K9 -0.01263 -0.00317 -0.00656
K10 0.01488 0.03220 -0.02074
K11 0.00412 -0.01374 0.01214
K12 -0.01206 0.00894 0.01371
K13 0.00659 -0.01564 0.00856
K14 0.00978 0.01110 0.00020
K15 -0.00496 0.00146 -0.00453
K16 -0.00210 -0.02184 0.00976
Ca1 -0.01610 0.01071 -0.00610
Br1 -0.01099 0.00519 -0.02842
Br2 -0.00895 -0.00959 -0.00805
Br3 -0.00379 0.02610 -0.01495
Br4 -0.00098 0.03615 0.02924
Br5 -0.00045 0.02830 0.01612
Br6 0.00925 -0.01277 0.01204
Br7 -0.01321 0.00902 0.00077
Br8 -0.00705 0.02085 -0.03267
Br9 -0.01233 -0.01821 0.00444
Br10 0.00646 -0.02813 -0.00723
Br11 0.00390 0.00316 -0.01505
Br12 0.02744 0.03135 0.04837
Br13 0.01327 -0.01895 0.00854
Br14 0.01231 -0.01912 0.01475
Br15 -0.00441 -0.00251 0.01867
Br16 0.00963 -0.00288 -0.01117
Br17 -0.00425 -0.00042 -0.02752
Br18 -0.00920 -0.01176 -0.00682
Br19 -0.00846 0.00863 -0.01129
Br20 0.00471 0.01970 -0.01193
Br21 0.00415 0.02421 0.00315
Br22 0.01318 -0.02178 -0.00072
Br23 0.00386 0.02197 -0.00309
Br24 -0.00456 0.02345 -0.03215
Br25 -0.02175 -0.01631 0.01136
Br26 0.01695 -0.01535 -0.00770
Br27 -0.00358 0.00770 -0.01078
Br28 0.02067 0.01154 0.01897
Br29 -0.00920 0.02900 0.02540
Br30 -0.00514 0.04061 0.03911
Br31 -0.00253 -0.00198 0.01226
Br32 0.01237 -0.01360 -0.00522
Pb1 -0.00437 -0.14985 0.13716
Pb2 -0.00148 0.01684 -0.01833
Pb3 0.01575 0.02500 -0.02694
Pb4 -0.02780 -0.00890 0.00528
Pb5 0.02936 -0.03164 -0.00417
Pb6 0.01403 0.03876 -0.03346
Pb7 -0.00078 -0.15545 0.11567
Pb8 -0.00569 0.03051 -0.02283
Pb9 -0.02591 -0.02114 -0.00508
Pb10 0.03996 -0.03613 -0.01496
Pb11 0.00050 -0.01748 0.00112

strain yz -2%
stress 0.0023 -0.0171 -0.0201 -0.3149 0.0261 0.0089
ε∞ 3.417927 3.444966 3.510791 0.053145 -0.031727 -0.019369
O1 0.00146 -0.00410 0.02672
O2 0.02638 -0.06245 0.06969
O3 -0.00044 -0.02054 0.01492
O4 0.01085 -0.06170 0.06704
K1 0.00570 -0.00132 0.01065
K2 -0.00483 0.01933 -0.00662
K3 0.01210 -0.00203 -0.00144
K4 -0.00137 0.00862 -0.01688
K5 -0.01075 -0.00613 -0.00212
K6 0.00435 -0.00156 0.00080
K7 0.01106 0.00362 -0.01101
K8 -0.00064 0.02117 -0.01586
K9 0.01289 -0.00021 0.00736
K10 -0.01375 -0.03492 0.02219
K11 -0.00274 0.01333 -0.01267
K12 0.01552 -0.01543 -0.01361
K13 -0.00965 0.02004 -0.00537
K14 -0.01022 -0.01435 -0.00314
K15 0.00496 -0.00310 0.00566
K16 0.00407 0.02558 -0.00719
Ca1 0.01368 -0.01271 0.00838
Br1 0.01053 -0.00400 0.02935
Br2 0.00685 0.01183 0.00577
Br3 0.00608 -0.02561 0.01287
Br4 0.00339 -0.03775 -0.03259
Br5 0.00098 -0.02857 -0.01608
Br6 -0.00828 0.01161 -0.01247
Br7 0.01373 -0.00896 -0.00122
Br8 0.00764 -0.02045 0.03258
Br9 0.01125 0.02009 -0.00498
Br10 -0.00632 0.03133 0.00547
Br11 -0.00604 -0.00275 0.01353
Br12 -0.02612 -0.03360 -0.04705
Br13 -0.01359 0.01810 -0.00838
Br14 -0.01261 0.01779 -0.01201
Br15 0.00501 0.00187 -0.02064
Br16 -0.01105 0.00267 0.00951
Br17 0.00517 0.00090 0.02695
Br18 0.00948 0.01490 0.00729
Br19 0.01040 -0.00849 0.01215
Br20 -0.00411 -0.01713 0.01397
Br21 -0.00330 -0.02071 -0.00126
Br22 -0.01400 0.02077 0.00227
Br23 -0.00313 -0.02034 -0.00004
Br24 0.00495 -0.02137 0.03356
Br25 0.02160 0.01703 -0.01049
Br26 -0.01694 0.01507 0.00626
Br27 0.00213 -0.00772 0.00960
Br28 -0.02186 -0.01097 -0.01883
Br29 0.01235 -0.03059 -0.02560
Br30 0.00692 -0.04461 -0.04433
Br31 0.00182 0.00404 -0.01270
Br32 -0.01135 0.01126 0.00377
Pb1 0.00262 0.13322 -0.11905
Pb2 -0.00147 -0.01568 0.01703
Pb3 -0.01881 -0.03138 0.03023
Pb4 0.02261 0.00450 -0.00123
Pb5 -0.02915 0.03028 0.00238
Pb6 -0.01383 -0.04003 0.03718
Pb7 0.00255 0.14649 -0.09313
Pb8 0.00685 -0.02901 0.02054
Pb9 0.02270 0.02148 0.00214
Pb10 -0.04316 0.03682 0.01276
Pb11 -0.00110 0.01654 -0.00257

strain xz +2%
stress -0.0388 -0.0306 -0.0733 -0.0258 0.3413 -0.0065
ε∞ 3.416980 3.445667 3.510113 0.059143 -0.027725 -0.016244
O1 -0.02171 -0.00609 -0.05182
O2 -0.03066 -0.03383 0.11304
O3 0.03490 -0.01389 -0.04952
O4 -0.03112 -0.02742 0.12563
K1 -0.00454 -0.00471 0.00034
K2 0.01918 0.00729 -0.00280
K3 0.02495 -0.01538 -0.02552
K4 0.00438 0.00473 -0.00328
K5 0.00692 0.01341 0.00277
K6 0.01575 -0.00828 -0.01782
K7 -0.03152 -0.01192 -0.00610
K8 0.00132 -0.00247 -0.00968
K9 -0.01124 -0.01303 -0.00528
K10 0.01278 0.01290 0.00059
K11 0.02019 0.00551 -0.00152
K12 0.04044 -0.01955 -0.03045
K13 -0.01370 0.01181 0.00770
K14 0.00404 0.01105 0.02217
K15 0.01142 -0.01122 -0.00806
K16 0.00491 -0.00344 -0.00604
Ca1 -0.00237 -0.02308 -0.03358
Br1 -0.00770 -0.01924 0.00593
Br2 -0.02680 -0.01137 -0.00103
Br3 0.03420 -0.01139 0.05244
Br4 0.01395 0.00677 0.01468
Br5 0.02814 0.00519 -0.03056
Br6 -0.00513 -0.00106 0.04247
Br7 -0.02422 -0.00846 0.03268
Br8 0.03374 0.00164 0.07360
Br9 -0.02073 -0.00212 0.01400
Br10 -0.01429 0.00538 -0.02931
Br11 -0.02252 -0.00050 0.00081
Br12 0.05420 0.03257 0.02364
Br13 0.00598 -0.00019 0.00461
Br14 0.00911 -0.00183 -0.00255
Br15 -0.01784 -0.01114 0.00272
Br16 -0.03987 0.01314 0.01112
Br17 -0.01773 -0.01193 0.01086
Br18 -0.02353 -0.01447 -0.00339
Br19 -0.00053 -0.01096 0.00996
Br20 0.00291 0.00767 -0.02128
Br21 0.00971 -0.00147 -0.00268
Br22 0.00897 0.00007 0.03274
Br23 0.01293 0.00575 0.00188
Br24 0.02843 0.00468 0.08057
Br25 -0.01127 -0.00990 0.00824
Br26 0.02121 0.01849 -0.03538
Br27 -0.01345 -0.00704 -0.00967
Br28 0.07372 0.03044 0.01039
Br29 0.03822 -0.00526 -0.04747
Br30 0.01373 0.00147 0.00397
Br31 -0.02150 -0.00833 0.01248
Br32 -0.03518 0.00629 0.00384
Pb1 -0.01957 -0.01382 0.03277
Pb2 0.10163 0.02117 -0.21475
Pb3 0.03204 0.03125 -0.04169
Pb4 -0.07079 0.02594 0.02573
Pb5 -0.08961 0.02068 -0.02554
Pb6 0.07328 -0.00084 0.05609
Pb7 -0.01834 -0.00832 0.04111
Pb8 0.12891 -0.00348 -0.18944
Pb9 -0.11928 0.01477 0.07031
Pb10 -0.10518 0.03514 -0.01030
Pb11 -0.05430 0.00221 -0.03536

strain xz -2%
stress 0.0110 0.0218 0.0446 0.0259 -0.3395 0.0086
ε∞ 3.418659 3.447245 3.508083 0.049135 -0.027704 -0.020583
O1 0.03259 0.00320 0.05245
O2 0.01942 0.03634 -0.09857
O3 -0.02645 0.01348 0.04278
O4 0.01996 0.02962 -0.11030
K1 0.00382 0.00211 -0.00459
K2 -0.01855 -0.00881 0.00116
K3 -0.02193 0.01322 0.02380
K4 -0.00639 -0.00296 0.00573
K5 -0.00798 -0.01364 -0.00373
K6 -0.01470 0.00712 0.01143
K7 0.03105 0.01130 0.00904
K8 -0.00266 0.00296 0.01117
K9 0.01368 0.00935 0.00373
K10 -0.01205 -0.01207 -0.00258
K11 -0.02097 -0.00529 0.00116
K12 -0.03492 0.01258 0.02629
K13 0.00829 -0.00795 -0.00487
K14 -0.00619 -0.01260 -0.02181
K15 -0.01028 0.00878 0.00605
K16 -0.00386 0.00403 0.00849
Ca1 0.00188 0.02578 0.03335
Br1 0.00768 0.02164 -0.00536
Br2 0.02700 0.01134 0.00037
Br3 -0.03622 0.01203 -0.05690
Br4 -0.01447 -0.00366 -0.01423
Br5 -0.02687 -0.00555 0.02775
Br6 -0.00220 -0.00205 -0.04324
Br7 0.02235 0.00911 -0.03337
Br8 -0.04266 0.00132 -0.07979
Br9 0.02042 0.00187 -0.01419
Br10 0.01490 -0.00521 0.02585
Br11 0.02167 0.00011 -0.00114
Br12 -0.05477 -0.03561 -0.03196
Br13 -0.00775 -0.00001 -0.00491
Br14 -0.01114 0.00118 0.00415
Br15 0.01758 0.01057 -0.00436
Br16 0.04000 -0.01346 -0.01139
Br17 0.01928 0.01327 -0.01038
Br18 0.02633 0.01577 0.00525
Br19 0.00144 0.01030 -0.00505
Br20 -0.00215 -0.00639 0.02377
Br21 -0.00861 0.00429 0.00299
Br22 -0.01359 -0.00245 -0.03240
Br23 -0.01248 -0.00207 -0.00579
Br24 -0.03695 -0.00011 -0.08422
Br25 0.01209 0.00817 -0.00533
Br26 -0.01816 -0.01988 0.03249
Br27 0.01392 0.00683 0.01002
Br28 -0.07316 -0.03099 -0.02106
Br29 -0.03345 0.00325 0.04364
Br30 -0.01587 -0.00034 -0.00485
Br31 0.02053 0.01016 -0.01108
Br32 0.03720 -0.00794 -0.00364
Pb1 0.02004 0.01382 -0.03421
Pb2 -0.08527 -0.01943 0.20460
Pb3 -0.03326 -0.03310 0.04203
Pb4 0.06632 -0.03197 -0.00895
Pb5 0.09196 -0.02098 0.03424
Pb6 -0.08069 0.00472 -0.06616
Pb7 0.02245 0.01373 -0.03787
Pb8 -0.10760 0.00743 0.17874
Pb9 0.11248 -0.01678 -0.05817
Pb10 0.10468 -0.03352 0.01941
Pb11 0.05321 -0.00597 0.04447

strain xy +2%
stress -0.0333 -0.0120 -0.0365 -0.0071 -0.0069 0.3249
ε∞ 3.418385 3.442571 3.511633 0.055127 -0.025930 -0.020859
O1 0.04711 0.06067 0.00752
O2 0.03054 -0.03785 -0.04755
O3 0.03795 0.15230 0.01691
O4 0.03588 -0.06997 -0.03591
K1 0.00949 0.00955 -0.00080
K2 0.00268 -0.00375 0.00783
K3 -0.02520 0.02635 -0.01194
K4 -0.02775 0.00561 -0.00166
K5 0.01217 0.00121 0.00624
K6 -0.00919 0.01321 -0.00905
K7 0.01503 -0.02041 -0.01169
K8 -0.03607 0.00056 -0.00126
K9 0.01274 0.01041 -0.00679
K10 0.00953 0.01110 0.01358
K11 -0.00152 0.00363 0.00356
K12 -0.01842 0.02158 -0.01576
K13 -0.03280 0.01075 0.00607
K14 0.01435 -0.00538 0.00892
K15 -0.01505 0.01562 -0.00656
K16 -0.02519 -0.00038 -0.00144
Ca1 -0.04516 -0.03026 -0.02772
Br1 -0.01243 0.01161 -0.02491
Br2 0.04031 0.03760 -0.00266
Br3 0.01023 -0.02738 -0.00224
Br4 -0.01281 -0.01651 0.00408
Br5 0.00741 -0.01656 0.00736
Br6 0.02481 0.00293 -0.00256
Br7 0.00888 0.02542 -0.00519
Br8 -0.01918 -0.03034 -0.00740
Br9 -0.02577 0.04492 -0.00691
Br10 0.00185 0.00768 0.00124
Br11 -0.00339 -0.00080 -0.00204
Br12 0.02050 -0.01617 0.03320
Br13 -0.02527 -0.02265 0.00753
Br14 -0.02733 -0.02482 0.00997
Br15 0.02235 -0.02138 -0.00859
Br16 0.02162 -0.01776 0.01524
Br17 -0.01057 0.01291 -0.00555
Br18 0.04934 0.04501 -0.00254
Br19 0.01519 -0.03661 -0.00615
Br20 -0.03049 -0.05508 0.00948
Br21 -0.00249 -0.04491 0.00618
Br22 -0.00353 0.00599 0.00250
Br23 -0.00600 0.01244 0.00011
Br24 -0.02084 -0.03842 -0.00237
Br25 -0.01996 0.02099 -0.01333
Br26 -0.01072 -0.00209 0.01294
Br27 -0.00843 0.00287 -0.00849
Br28 0.00538 -0.00294 0.03704
Br29 0.01434 -0.01895 -0.00063
Br30 -0.02026 -0.02899 0.00132
Br31 0.01738 -0.02209 -0.00409
Br32 0.01622 -0.03311 0.01216
Pb1 0.03017 -0.02823 0.02989
Pb2 0.06450 -0.05243 -0.01444
Pb3 -0.08657 -0.11550 0.00428
Pb4 -0.07105 0.14914 0.00464
Pb5 -0.00418 0.03153 0.01362
Pb6 -0.01269 0.04697 0.00059
Pb7 0.03723 -0.01115 0.03388
Pb8 0.05971 -0.08786 -0.01969
Pb9 -0.03899 0.13961 -0.01073
Pb10 -0.00379 0.02179 0.02566
Pb11 0.01817 -0.02121 -0.01489

strain xy -2%
stress 0.0058 -0.0171 0.0283 0.0082 0.0082 -0.3262
ε∞ 3.417228 3.450100 3.506693 0.053190 -0.029519 -0.016144
O1 -0.05863 -0.06684 -0.01105
O2 -0.02264 0.03269 0.04845
O3 -0.05010 -0.16185 -0.01478
O4 -0.02652 0.06077 0.03425
K1 -0.01215 -0.01078 -0.00159
K2 -0.00011 -0.00056 -0.00705
K3 0.02458 -0.02427 0.01180
K4 0.02634 -0.00087 0.00693
K5 -0.01150 -0.00616 -0.00726
K6 0.00989 -0.01254 0.00641
K7 -0.01489 0.02093 0.01219
K8 0.03396 0.00194 0.00095
K9 -0.01340 -0.01303 0.00636
K10 -0.00836 -0.01125 -0.01247
K11 0.00254 -0.00631 -0.00236
K12 0.02048 -0.02481 0.01240
K13 0.02840 -0.00495 -0.00068
K14 -0.01321 -0.00083 -0.00911
K15 0.01714 -0.01625 0.00765
K16 0.02585 0.00281 0.00230
Ca1 0.04416 0.03735 0.03047
Br1 0.01048 -0.01144 0.02632
Br2 -0.04295 -0.04062 0.00108
Br3 -0.00495 0.02726 -0.00076
Br4 0.01310 0.01909 -0.00324
Br5 -0.00688 0.01848 -0.00674
Br6 -0.02426 -0.00468 0.00271
Br7 -0.00912 -0.02328 0.00498
Br8 0.02181 0.03071 0.00804
Br9 0.02181 -0.04267 0.00603
Br10 -0.00242 -0.00833 -0.00442
Br11 0.00255 0.00185 0.00058
Br12 -0.01946 0.01225 -0.03603
Br13 0.02661 0.03005 -0.01085
Br14 0.02694 0.03238 -0.01122
Br15 -0.02173 0.02075 0.00781
Br16 -0.01796 0.01399 -0.01335
Br17 0.01122 -0.01404 0.00521
Br18 -0.04928 -0.04770 0.00342
Br19 -0.01091 0.03545 0.00622
Br20 0.03738 0.06252 -0.00959
Br21 0.00541 0.05061 -0.00688
Br22 0.00280 -0.00710 -0.00055
Br23 0.00675 -0.00743 -0.00390
Br24 0.02383 0.04039 0.00480
Br25 0.01592 -0.01997 0.01385
Br26 0.01149 -0.00067 -0.01562
Br27 0.00887 -0.00053 0.00752
Br28 -0.00606 0.00189 -0.04119
Br29 -0.01184 0.01967 0.00107
Br30 0.01863 0.03033 -0.00101
Br31 -0.01737 0.02411 0.00526
Br32 -0.00990 0.02946 -0.01011
Pb1 -0.03248 0.02653 -0.03221
Pb2 -0.06161 0.04093 0.01532
Pb3 0.08933 0.12918 -0.00408
Pb4 0.05821 -0.14140 0.00256
Pb5 0.00104 -0.03505 -0.01316
Pb6 0.01007 -0.04429 0.00213
Pb7 -0.03605 0.01467 -0.03177
Pb8 -0.05155 0.07471 0.01810
Pb9 0.03018 -0.12929 0.01147
Pb10 -0.00093 -0.02265 -0.02608
Pb11 -0.01853 0.01867 0.01449
```

For the strain xx, ε∞ xx has the slope (3.402865 − 3.432965)/0.02 = -1.5050. The slope of the inverse is −ε∞⁻¹ (slope) ε∞⁻¹. Here and for the indices, ε∞ is the unstrained one of the permittivity's run, from a mesh of 2×2×2, whose xx, yy, zz, yz, xz and xy are 3.4273, 3.4549, 3.5121, 0.0544, -0.0285, -0.0196. With the light's pairs xx, yy, zz, yz, xz and xy as rows and the strains as columns, and averaged over the symmetry, p with the atoms held is:

```
 0.128   0.162   0.155  -0.001   0.003  -0.002
 0.154   0.137   0.133  -0.007   0.004   0.016
 0.146   0.137   0.170   0.006  -0.003  -0.010
 0.002   0.006   0.012  -0.004  -0.021  -0.004
 0.004   0.004  -0.003  -0.017   0.000  -0.008
-0.002   0.014  -0.011  -0.004  -0.009   0.010
```

The strain's forces shift the atoms by the inverse of the force constants times those forces, and the Raman tensors turn the shifts into a further change of ε∞, 4π/V times their product. That adds:

```
 0.078   0.065   0.054   0.002  -0.005  -0.017
 0.071   0.073   0.078   0.007  -0.010  -0.006
 0.112   0.103   0.128  -0.008   0.019   0.021
 0.010  -0.004  -0.001   0.021  -0.006  -0.003
-0.026  -0.026  -0.024   0.008  -0.004  -0.013
-0.027  -0.031  -0.020   0.016  -0.008  -0.014
```

So the whole tensor is:

```
 0.206   0.227   0.209   0.001  -0.001  -0.020
 0.225   0.210   0.212   0.000  -0.006   0.010
 0.257   0.241   0.299  -0.002   0.015   0.011
 0.012   0.002   0.011   0.017  -0.027  -0.007
-0.022  -0.022  -0.028  -0.009  -0.004  -0.021
-0.029  -0.016  -0.031   0.012  -0.017  -0.004
```

The strain zz was repeated from a mesh of 3×3×2, which returned these values of ε∞ for its two senses:

```
3.407037 3.437483 3.489410 0.052456 -0.027262 -0.017925
3.443649 3.469683 3.531643 0.056704 -0.028752 -0.020836
```

Its largest entry is p₃₃ = 0.299. The tests of the frequencies move the ions' part by up to 0.0001, and the Raman tensors' error by up to 0.0193. That repeat moves its column by up to 0.0009. In quadrature, and rounded up, that is ±0.020. The cutoff and the size of the strains weren't tested.

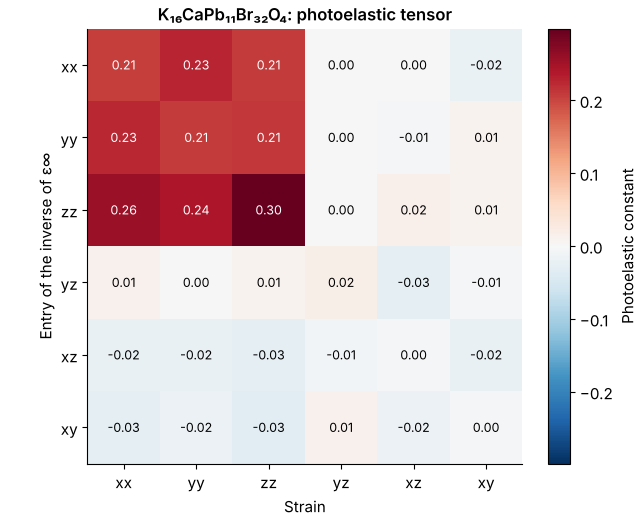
The photoelastic constants of ordering F1-1 (P1), with the atoms free: the change of each entry of the inverse of ε∞ for each strain.

The same stresses and forces give the elastic constants in GPa, with the atoms free:

```
25.1  11.0  11.6   0.6   0.2  -0.2
11.0  25.3  14.0   1.8  -0.2   0.7
11.6  14.0  30.3   2.3  -2.2  -2.0
 0.6   1.8   2.3   8.3  -1.1   0.8
 0.2  -0.2  -2.2  -1.1   6.0   0.2
-0.2   0.7  -2.0   0.8   0.2   7.2
```

Their inverse gives the strains for a pressure of 1 GPa as -2.3636, -2.1415, -1.5433, 1.0595, -0.3594, -0.3873%. Through p, ε∞ then changes by 0.15164, 0.15677 and 0.19733 along x, y and z, and over 2n that is 0.04095, 0.04217 and 0.05265 in the index for each GPa.

Sound bends light in proportion to n⁶p²/ρv³. The density ρ is 4506 kg/m³, and the speed v of a compression along each axis, taken as √(C/ρ) with that axis's own constant, is 2361, 2369 and 2592 m/s. With the light's polarisation as rows and the sound's direction as columns, the figures in 10⁻¹⁵ s³/kg are:

```
28.76  34.73  22.36
35.26  30.32  23.57
48.41  41.87  49.22
```

That leaves out the coupling to shear waves along an axis of low symmetry.

The error bars are numerical, and rounded up. They leave out the functional's own error, which is usually the larger, and all effects of temperature.

```
Our DFT code, r²SCAN+rVV10, the stress and forces of a strained cell: 64 atoms (P1 at rest), 3×3×2 k-points, 500 eV, 33 s (median of 12 runs) on one NVIDIA GB200 GPU
Our DFT code, r²SCAN, ε∞ of a strained cell: 64 atoms (P1 at rest), 2×2×2 k-points, 500 eV, 147 s (median of 12 runs) on one NVIDIA GB200 GPU
Our DFT code, r²SCAN, ε∞ of a strained cell, from a finer mesh: 64 atoms (P1 at rest), 3×3×2 k-points, 500 eV, 4.3 min (median of 2 runs) on one NVIDIA GB200 GPU
```
